# Raman spectra of a single crystal: Sr3Sn2Mo7O28, polymorph F1

The nominal charges in Sr3Sn2Mo7O28 are Sr +2, Sn +4, Mo +6 and O -2.

## Ordering F1-1 (P1)

It stands for 83% of the polymorph at 300 K. Its modes are its own, so what follows isn't averaged with other orderings.

The modes are from r²SCAN+rVV10, and the response to a field from r²SCAN, in our DFT code.

A single crystal shows a mode's Raman tensor entry by entry. With the laser polarised along i and the analyser along j, a line's area goes as the square of the entry ij, summed over a degenerate mode's partners, times (ν₀ − ν)⁴ (n + 1)/ν, as in a powder. The tensors are those calculated for the Raman spectrum, in the Cartesian axes of the relaxed cell, and are printed in its log.

The largest area is that of the mode at 841 cm⁻¹ (A) in the geometry yy, where the squared entry is 40.4382 Å⁴/amu. With that as 100, at 532 nm and 300 K, the areas are:

| cm⁻¹ | Symmetry | xx | yy | zz | yz | xz | xy |
| --- | --- | --- | --- | --- | --- | --- | --- |
| 58.0 | A | 1.4 | 1.0 | 1.7 | 0.1 | 0.1 | 6.0 |
| 66.5 | A | 0.0 | 0.7 | 0.3 | 0.1 | 2.1 | 0.1 |
| 74.2 | A | 0.0 | 0.7 | 0.2 | 0.6 | 1.3 | 0.8 |
| 77.9 | A | 14.6 | 4.3 | 0.2 | 0.2 | 0.0 | 0.0 |
| 87.3 | A | 3.7 | 7.9 | 1.5 | 0.2 | 0.0 | 0.1 |
| 88.8 | A | 20.6 | 0.3 | 0.8 | 0.7 | 0.0 | 2.1 |
| 94.1 | A | 0.2 | 30.8 | 2.4 | 0.3 | 0.0 | 0.7 |
| 97.4 | A | 0.3 | 5.3 | 0.1 | 1.0 | 0.4 | 0.5 |
| 100.7 | A | 0.1 | 6.5 | 1.8 | 0.1 | 0.5 | 0.0 |
| 105.3 | A | 0.7 | 2.9 | 1.0 | 0.0 | 0.1 | 0.8 |
| 110.7 | A | 22.2 | 1.3 | 0.2 | 0.2 | 0.0 | 0.2 |
| 113.5 | A | 32.6 | 10.2 | 1.0 | 0.1 | 2.8 | 3.1 |
| 122.2 | A | 31.6 | 4.4 | 0.2 | 0.4 | 2.4 | 1.1 |
| 127.0 | A | 12.7 | 3.6 | 4.0 | 0.2 | 0.0 | 0.5 |
| 129.9 | A | 50.0 | 7.6 | 7.3 | 0.0 | 0.2 | 0.0 |
| 130.5 | A | 2.9 | 14.3 | 0.0 | 0.3 | 0.7 | 0.5 |
| 133.1 | A | 0.9 | 3.2 | 5.5 | 0.7 | 0.3 | 2.5 |
| 142.6 | A | 10.8 | 36.6 | 0.3 | 1.0 | 0.0 | 0.7 |
| 150.0 | A | 3.4 | 7.7 | 2.5 | 0.8 | 0.2 | 0.0 |
| 151.4 | A | 8.1 | 7.7 | 2.5 | 0.0 | 5.0 | 0.7 |
| 153.2 | A | 16.8 | 9.1 | 3.0 | 1.4 | 1.7 | 2.4 |
| 158.1 | A | 3.0 | 3.7 | 0.1 | 0.3 | 0.5 | 0.3 |
| 164.3 | A | 1.5 | 0.2 | 12.5 | 0.0 | 0.0 | 0.2 |
| 167.7 | A | 1.4 | 0.3 | 1.2 | 0.0 | 0.1 | 1.7 |
| 168.2 | A | 8.0 | 4.9 | 1.7 | 0.1 | 0.6 | 0.0 |
| 170.9 | A | 37.8 | 7.0 | 0.5 | 0.4 | 0.2 | 0.3 |
| 178.1 | A | 2.6 | 19.8 | 0.0 | 0.4 | 3.3 | 0.1 |
| 179.9 | A | 7.5 | 8.7 | 0.5 | 2.7 | 1.3 | 0.0 |
| 180.9 | A | 2.6 | 4.7 | 0.5 | 4.2 | 0.2 | 0.6 |
| 186.2 | A | 12.5 | 1.1 | 0.4 | 0.0 | 0.0 | 1.7 |
| 196.8 | A | 3.0 | 6.2 | 1.2 | 2.7 | 0.5 | 0.3 |
| 200.4 | A | 0.0 | 1.4 | 2.0 | 0.9 | 0.4 | 0.6 |
| 203.5 | A | 0.2 | 37.9 | 5.4 | 0.4 | 0.8 | 0.1 |
| 206.1 | A | 23.0 | 14.2 | 11.6 | 1.7 | 0.2 | 0.1 |
| 214.1 | A | 17.2 | 0.4 | 0.0 | 0.8 | 5.7 | 0.5 |
| 218.7 | A | 10.0 | 19.5 | 3.4 | 0.6 | 0.9 | 1.9 |
| 220.6 | A | 0.4 | 16.9 | 9.2 | 0.5 | 0.1 | 5.5 |
| 225.8 | A | 10.0 | 0.4 | 0.9 | 1.0 | 3.5 | 2.7 |
| 228.8 | A | 0.8 | 4.4 | 1.2 | 0.1 | 0.0 | 0.4 |
| 235.1 | A | 0.0 | 2.8 | 10.1 | 0.6 | 0.6 | 0.1 |
| 239.0 | A | 1.8 | 0.9 | 0.0 | 0.1 | 1.3 | 0.6 |
| 240.6 | A | 14.0 | 9.1 | 0.8 | 0.4 | 2.5 | 0.5 |
| 242.9 | A | 2.6 | 4.1 | 7.3 | 0.7 | 2.1 | 0.0 |
| 244.8 | A | 15.2 | 0.1 | 7.2 | 4.9 | 0.9 | 0.6 |
| 250.0 | A | 0.1 | 8.5 | 1.0 | 1.2 | 0.0 | 2.2 |
| 260.0 | A | 0.6 | 5.2 | 0.2 | 0.0 | 1.6 | 0.0 |
| 261.8 | A | 16.5 | 8.1 | 8.4 | 3.3 | 1.5 | 0.3 |
| 264.9 | A | 0.6 | 10.2 | 0.6 | 3.0 | 1.6 | 0.1 |
| 276.3 | A | 26.3 | 0.6 | 0.4 | 0.1 | 3.6 | 0.9 |
| 276.9 | A | 0.7 | 2.8 | 0.4 | 0.3 | 0.9 | 0.4 |
| 278.3 | A | 0.7 | 14.7 | 0.5 | 0.8 | 6.3 | 1.1 |
| 286.2 | A | 57.2 | 4.9 | 0.0 | 0.6 | 5.1 | 6.2 |
| 291.4 | A | 2.8 | 8.5 | 0.0 | 0.6 | 2.8 | 1.3 |
| 298.1 | A | 7.9 | 7.8 | 0.3 | 0.1 | 0.0 | 2.6 |
| 304.0 | A | 6.7 | 14.3 | 0.7 | 1.0 | 2.4 | 0.7 |
| 304.9 | A | 5.6 | 0.0 | 0.1 | 0.8 | 0.9 | 0.4 |
| 310.6 | A | 4.7 | 0.1 | 0.3 | 1.4 | 0.1 | 5.8 |
| 314.2 | A | 0.8 | 10.8 | 7.5 | 0.1 | 2.6 | 9.8 |
| 315.4 | A | 7.8 | 1.5 | 1.8 | 0.6 | 1.4 | 0.9 |
| 325.5 | A | 27.5 | 22.5 | 1.0 | 0.1 | 0.1 | 2.7 |
| 327.3 | A | 0.7 | 0.4 | 10.0 | 1.0 | 0.3 | 2.0 |
| 334.7 | A | 4.5 | 0.1 | 2.8 | 0.1 | 0.0 | 1.0 |
| 336.0 | A | 1.4 | 29.0 | 0.2 | 0.2 | 0.8 | 0.8 |
| 343.7 | A | 7.3 | 2.0 | 2.4 | 0.2 | 6.0 | 0.5 |
| 345.4 | A | 1.8 | 2.8 | 0.3 | 0.4 | 2.4 | 3.0 |
| 352.9 | A | 1.6 | 2.0 | 0.3 | 2.0 | 1.0 | 0.0 |
| 363.8 | A | 3.0 | 3.5 | 2.3 | 3.6 | 2.0 | 0.5 |
| 367.7 | A | 1.9 | 1.1 | 1.9 | 3.1 | 4.3 | 4.3 |
| 372.0 | A | 32.1 | 6.4 | 8.6 | 4.7 | 0.0 | 4.1 |
| 377.9 | A | 26.8 | 4.0 | 0.3 | 7.3 | 4.6 | 2.6 |
| 379.8 | A | 6.4 | 0.8 | 5.8 | 0.2 | 5.1 | 0.0 |
| 386.0 | A | 8.4 | 5.0 | 4.4 | 0.8 | 1.6 | 1.3 |
| 388.1 | A | 1.2 | 1.8 | 0.2 | 6.6 | 9.6 | 0.4 |
| 392.5 | A | 0.5 | 0.8 | 5.4 | 8.0 | 4.7 | 0.9 |
| 402.1 | A | 0.7 | 8.2 | 5.5 | 0.1 | 0.9 | 1.3 |
| 407.1 | A | 3.0 | 1.0 | 0.0 | 9.7 | 0.0 | 11.8 |
| 416.0 | A | 9.9 | 0.0 | 1.2 | 2.6 | 0.0 | 0.0 |
| 422.0 | A | 0.1 | 2.4 | 1.2 | 3.8 | 3.1 | 1.8 |
| 426.2 | A | 5.5 | 4.0 | 14.1 | 0.5 | 0.1 | 0.2 |
| 434.2 | A | 1.9 | 0.0 | 0.4 | 0.1 | 5.9 | 6.9 |
| 438.3 | A | 8.3 | 6.8 | 0.8 | 0.3 | 0.1 | 0.8 |
| 453.0 | A | 2.0 | 12.1 | 1.8 | 0.1 | 0.2 | 0.1 |
| 464.5 | A | 11.0 | 0.2 | 0.0 | 0.0 | 14.2 | 0.2 |
| 470.1 | A | 6.5 | 25.7 | 0.2 | 0.1 | 0.6 | 0.5 |
| 474.0 | A | 94.0 | 41.1 | 1.3 | 0.3 | 0.9 | 0.1 |
| 486.9 | A | 48.1 | 4.3 | 2.3 | 0.0 | 0.0 | 3.5 |
| 487.7 | A | 4.7 | 45.2 | 0.2 | 8.2 | 0.6 | 1.4 |
| 507.3 | A | 5.6 | 15.8 | 0.0 | 6.9 | 4.7 | 0.2 |
| 511.0 | A | 17.0 | 1.3 | 3.0 | 2.1 | 0.9 | 1.1 |
| 534.7 | A | 0.3 | 1.0 | 3.5 | 1.1 | 0.0 | 0.4 |
| 573.6 | A | 0.8 | 11.5 | 12.9 | 0.0 | 0.4 | 0.0 |
| 614.2 | A | 4.0 | 0.4 | 14.0 | 0.5 | 3.1 | 1.3 |
| 639.4 | A | 4.7 | 25.1 | 0.5 | 1.3 | 0.0 | 1.3 |
| 649.8 | A | 1.4 | 0.8 | 6.4 | 0.7 | 0.7 | 0.3 |
| 674.4 | A | 37.1 | 7.7 | 1.8 | 0.6 | 0.0 | 0.1 |
| 690.2 | A | 21.2 | 6.6 | 4.3 | 0.0 | 0.8 | 0.0 |
| 715.5 | A | 0.3 | 55.1 | 1.6 | 0.7 | 0.7 | 1.4 |
| 734.8 | A | 0.0 | 38.7 | 31.7 | 0.1 | 0.1 | 0.3 |
| 748.2 | A | 0.1 | 0.6 | 1.0 | 1.7 | 5.6 | 1.4 |
| 760.9 | A | 0.7 | 41.8 | 9.6 | 0.0 | 7.7 | 6.1 |
| 767.4 | A | 0.1 | 5.2 | 3.8 | 0.8 | 0.2 | 1.2 |
| 800.3 | A | 47.7 | 4.2 | 16.8 | 1.1 | 1.0 | 1.0 |
| 814.2 | A | 14.0 | 5.0 | 7.1 | 9.2 | 6.9 | 0.4 |
| 833.5 | A | 35.9 | 24.2 | 16.1 | 14.1 | 2.3 | 0.0 |
| 841.1 | A | 76.9 | 100.0 | 18.9 | 0.0 | 0.3 | 0.1 |
| 846.7 | A | 16.1 | 19.1 | 0.0 | 7.5 | 7.7 | 0.4 |
| 854.4 | A | 19.2 | 0.5 | 2.3 | 1.2 | 1.2 | 1.3 |
| 882.1 | A | 49.9 | 59.6 | 70.6 | 0.7 | 0.0 | 3.3 |
| 885.9 | A | 12.4 | 11.3 | 0.3 | 0.7 | 1.3 | 1.8 |
| 898.0 | A | 0.0 | 7.6 | 3.3 | 6.4 | 0.0 | 4.1 |
| 912.2 | A | 0.0 | 6.1 | 16.3 | 0.0 | 0.2 | 1.8 |
| 925.0 | A | 3.1 | 0.0 | 11.4 | 1.1 | 0.3 | 0.1 |
| 926.6 | A | 2.2 | 43.6 | 9.0 | 0.1 | 0.0 | 0.9 |
| 942.9 | A | 13.9 | 3.6 | 35.9 | 0.0 | 0.5 | 0.3 |
| 953.2 | A | 16.4 | 10.8 | 6.9 | 0.5 | 0.6 | 0.3 |
| 966.0 | A | 76.8 | 71.8 | 55.0 | 1.0 | 0.2 | 1.2 |
| 989.5 | A | 33.4 | 18.4 | 27.2 | 0.2 | 0.0 | 1.1 |

The polar modes' values are for transverse waves, and a geometry that makes a longitudinal or an oblique wave would shift them.

The Raman tensors are static ones, which hold for a laser well below the crystal's electronic transitions. On its k-mesh, r²SCAN+rVV10 gives a gap of 2.83 eV and a smallest direct gap of 2.86 eV. The r²SCAN run for the field gives a gap of 2.84 eV on its own mesh. HSE06 gives 3.91 eV, on the mesh of its run in a field. The laser's 2.33 eV is 0.50 eV below the smallest calculated gap, where the approach to resonance can already strengthen some lines more than others.

These gaps are only a guide to where absorption starts, since semilocal functionals tend to make gaps too small, a k-mesh can miss the band edges, and excitons are left out. The modes' frequencies and symmetries don't depend on the laser, but the strengths are those of scattering far from resonance, and a spectrum measured with this laser may have different ones.

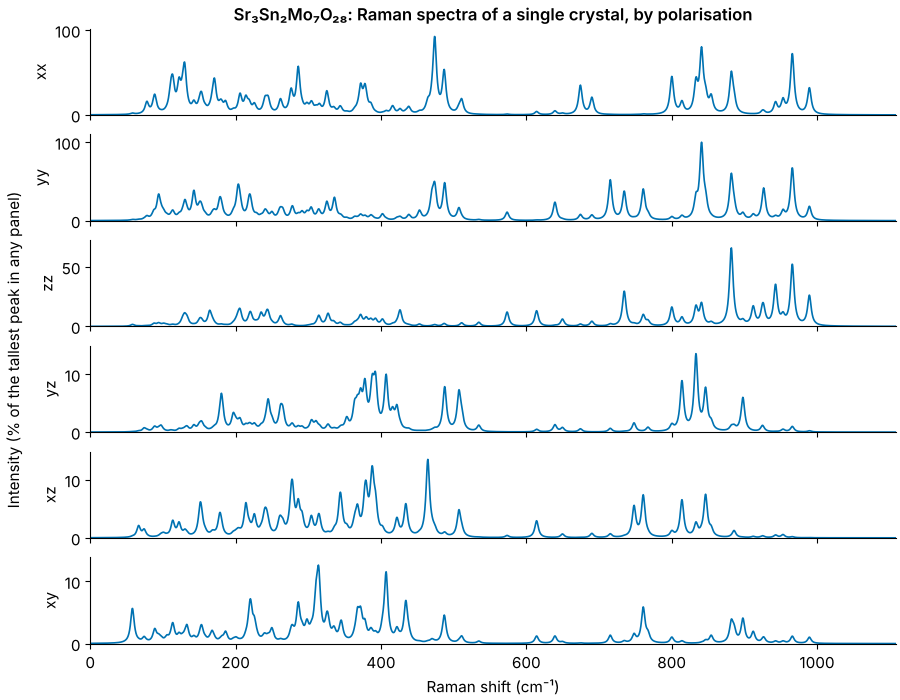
The Raman spectra of a single crystal of ordering F1-1 (P1) at 532 nm and 300 K, with resonance left out. Each panel's two letters are the Cartesian axes along which the incoming and the scattered light are polarised, and each has its own scale. Lines are drawn 6 cm⁻¹ wide.

## Ordering F1-2 (P1)

It stands for 17% of the polymorph at 300 K. Its modes are its own, so what follows isn't averaged with other orderings.

The modes are from r²SCAN+rVV10, and the response to a field from r²SCAN, in our DFT code.

A single crystal shows a mode's Raman tensor entry by entry. With the laser polarised along i and the analyser along j, a line's area goes as the square of the entry ij, summed over a degenerate mode's partners, times (ν₀ − ν)⁴ (n + 1)/ν, as in a powder. The tensors are those calculated for the Raman spectrum, in the Cartesian axes of the relaxed cell, and are printed in its log.

The largest area is that of the mode at 880 cm⁻¹ (A) in the geometry yy, where the squared entry is 55.8087 Å⁴/amu. With that as 100, at 532 nm and 300 K, the areas are:

| cm⁻¹ | Symmetry | xx | yy | zz | yz | xz | xy |
| --- | --- | --- | --- | --- | --- | --- | --- |
| 58.3 | A | 5.2 | 1.2 | 1.3 | 8.1 | 1.4 | 2.7 |
| 68.8 | A | 6.0 | 1.5 | 0.5 | 0.3 | 0.2 | 0.1 |
| 72.8 | A | 4.8 | 0.3 | 0.3 | 0.1 | 1.4 | 1.2 |
| 77.6 | A | 2.5 | 21.3 | 2.3 | 0.3 | 1.5 | 0.0 |
| 84.9 | A | 4.5 | 1.1 | 0.5 | 2.3 | 1.2 | 0.7 |
| 87.1 | A | 0.5 | 18.2 | 4.3 | 1.0 | 0.1 | 0.1 |
| 92.6 | A | 1.7 | 2.1 | 0.3 | 2.4 | 0.1 | 0.0 |
| 96.0 | A | 0.1 | 2.9 | 6.8 | 3.2 | 0.6 | 0.4 |
| 101.5 | A | 3.8 | 4.8 | 0.5 | 1.8 | 1.9 | 1.6 |
| 105.1 | A | 3.3 | 1.2 | 0.5 | 1.3 | 0.1 | 0.3 |
| 107.9 | A | 0.1 | 26.9 | 9.0 | 0.1 | 0.1 | 0.0 |
| 111.8 | A | 1.6 | 1.7 | 13.2 | 8.1 | 1.0 | 0.7 |
| 114.6 | A | 1.2 | 0.3 | 4.9 | 0.5 | 1.7 | 1.9 |
| 118.3 | A | 5.6 | 0.0 | 0.2 | 0.2 | 0.0 | 0.1 |
| 128.0 | A | 58.4 | 11.7 | 9.7 | 0.7 | 1.1 | 0.0 |
| 133.3 | A | 5.6 | 2.2 | 0.1 | 0.0 | 0.0 | 2.6 |
| 136.3 | A | 5.9 | 0.0 | 5.9 | 0.0 | 0.3 | 1.3 |
| 139.8 | A | 1.6 | 2.1 | 8.4 | 1.4 | 0.4 | 0.2 |
| 143.6 | A | 0.2 | 6.0 | 0.1 | 0.4 | 0.3 | 0.4 |
| 151.2 | A | 24.1 | 5.1 | 3.6 | 0.2 | 3.5 | 0.0 |
| 153.6 | A | 2.8 | 2.0 | 0.1 | 1.4 | 0.0 | 4.3 |
| 160.4 | A | 15.5 | 0.4 | 0.7 | 0.1 | 0.3 | 1.0 |
| 165.2 | A | 2.9 | 0.9 | 0.1 | 0.5 | 0.7 | 0.1 |
| 168.0 | A | 10.1 | 1.8 | 2.4 | 0.3 | 0.0 | 0.1 |
| 173.2 | A | 2.4 | 5.3 | 0.0 | 0.0 | 0.3 | 0.5 |
| 174.7 | A | 13.7 | 0.8 | 0.5 | 0.4 | 1.5 | 0.1 |
| 176.1 | A | 2.7 | 6.4 | 1.6 | 2.6 | 1.2 | 0.5 |
| 180.6 | A | 1.9 | 5.6 | 0.1 | 0.8 | 0.3 | 0.7 |
| 186.3 | A | 1.0 | 2.2 | 0.0 | 2.6 | 0.8 | 1.5 |
| 187.1 | A | 30.5 | 0.3 | 4.7 | 0.5 | 1.8 | 0.5 |
| 196.2 | A | 1.6 | 1.3 | 3.9 | 0.7 | 2.9 | 0.2 |
| 199.5 | A | 0.7 | 1.9 | 12.2 | 2.5 | 0.0 | 0.2 |
| 204.7 | A | 0.0 | 6.6 | 1.3 | 0.0 | 0.3 | 6.3 |
| 209.0 | A | 0.6 | 3.7 | 0.0 | 0.3 | 0.4 | 0.1 |
| 211.9 | A | 0.5 | 8.5 | 0.0 | 0.1 | 1.7 | 0.1 |
| 217.6 | A | 0.6 | 20.0 | 0.0 | 1.4 | 1.4 | 2.4 |
| 222.8 | A | 5.7 | 2.5 | 2.3 | 0.0 | 0.0 | 1.2 |
| 226.1 | A | 0.0 | 0.8 | 1.4 | 4.5 | 1.6 | 1.5 |
| 234.1 | A | 3.0 | 6.7 | 0.4 | 0.0 | 7.0 | 0.0 |
| 237.3 | A | 0.1 | 5.1 | 0.0 | 9.8 | 0.0 | 0.6 |
| 240.1 | A | 5.3 | 17.1 | 5.5 | 0.2 | 2.4 | 0.8 |
| 242.2 | A | 22.9 | 1.7 | 7.0 | 9.5 | 0.1 | 1.1 |
| 247.4 | A | 14.8 | 0.5 | 0.4 | 0.6 | 2.5 | 0.2 |
| 252.2 | A | 1.3 | 0.3 | 5.6 | 0.2 | 0.6 | 0.2 |
| 256.8 | A | 39.0 | 0.0 | 8.2 | 0.3 | 0.0 | 0.5 |
| 257.6 | A | 4.0 | 0.0 | 1.1 | 0.0 | 0.1 | 0.4 |
| 262.7 | A | 0.0 | 5.2 | 2.8 | 0.0 | 3.1 | 0.2 |
| 266.3 | A | 8.1 | 4.4 | 5.2 | 0.1 | 0.6 | 1.1 |
| 272.0 | A | 1.1 | 3.8 | 0.5 | 2.6 | 5.0 | 0.2 |
| 277.0 | A | 0.6 | 0.0 | 1.9 | 0.6 | 0.1 | 0.0 |
| 285.7 | A | 2.7 | 0.2 | 0.2 | 0.0 | 0.9 | 1.3 |
| 286.0 | A | 0.0 | 0.2 | 0.8 | 0.0 | 1.6 | 2.4 |
| 293.8 | A | 0.1 | 2.4 | 3.3 | 0.1 | 0.1 | 0.4 |
| 295.5 | A | 0.1 | 1.9 | 0.2 | 0.1 | 2.1 | 5.9 |
| 299.9 | A | 0.5 | 5.2 | 1.2 | 17.0 | 0.1 | 0.2 |
| 306.4 | A | 6.2 | 1.8 | 4.2 | 1.1 | 0.6 | 1.7 |
| 309.4 | A | 13.7 | 2.4 | 2.2 | 0.0 | 4.7 | 1.9 |
| 322.4 | A | 5.9 | 0.8 | 7.4 | 4.9 | 5.3 | 0.0 |
| 323.9 | A | 10.6 | 1.4 | 0.1 | 4.2 | 0.1 | 3.4 |
| 330.3 | A | 0.0 | 0.5 | 0.6 | 0.0 | 1.7 | 0.1 |
| 333.5 | A | 5.9 | 0.5 | 0.8 | 2.6 | 0.8 | 0.0 |
| 337.5 | A | 0.9 | 5.3 | 11.5 | 1.6 | 0.5 | 4.0 |
| 342.3 | A | 0.5 | 1.9 | 0.4 | 3.8 | 1.8 | 1.2 |
| 344.9 | A | 2.2 | 0.0 | 0.0 | 0.1 | 2.7 | 0.1 |
| 351.1 | A | 0.5 | 2.1 | 1.6 | 1.5 | 1.2 | 0.4 |
| 356.3 | A | 0.0 | 3.0 | 2.8 | 0.4 | 0.7 | 0.8 |
| 370.0 | A | 0.0 | 0.3 | 2.1 | 2.9 | 5.8 | 0.1 |
| 373.5 | A | 0.0 | 3.6 | 2.0 | 7.1 | 2.8 | 0.6 |
| 375.3 | A | 2.4 | 1.1 | 2.7 | 0.3 | 0.9 | 0.5 |
| 381.3 | A | 4.2 | 11.8 | 4.0 | 2.7 | 0.4 | 0.0 |
| 384.3 | A | 0.7 | 0.2 | 2.8 | 1.8 | 0.1 | 0.7 |
| 386.3 | A | 3.6 | 0.3 | 18.1 | 0.0 | 7.4 | 0.3 |
| 395.6 | A | 28.0 | 0.1 | 0.1 | 4.6 | 2.8 | 8.2 |
| 404.2 | A | 0.3 | 0.0 | 2.6 | 6.0 | 0.5 | 9.3 |
| 408.9 | A | 1.2 | 14.9 | 0.1 | 1.4 | 6.4 | 5.3 |
| 415.0 | A | 1.7 | 4.2 | 13.8 | 0.2 | 1.2 | 0.1 |
| 417.8 | A | 6.4 | 3.5 | 0.1 | 1.9 | 2.1 | 2.8 |
| 422.9 | A | 0.1 | 8.6 | 0.1 | 1.1 | 0.2 | 0.4 |
| 427.5 | A | 0.0 | 7.2 | 0.3 | 0.1 | 0.2 | 0.4 |
| 439.7 | A | 1.8 | 0.1 | 0.0 | 0.5 | 1.1 | 0.1 |
| 442.8 | A | 1.8 | 0.0 | 0.2 | 1.6 | 7.3 | 1.2 |
| 448.3 | A | 6.1 | 1.3 | 7.7 | 0.0 | 17.4 | 2.5 |
| 450.7 | A | 2.2 | 0.3 | 13.0 | 0.0 | 0.1 | 1.3 |
| 478.5 | A | 24.0 | 39.9 | 13.0 | 1.9 | 1.2 | 0.3 |
| 484.1 | A | 15.4 | 1.2 | 0.5 | 0.6 | 0.0 | 0.1 |
| 486.7 | A | 0.2 | 6.6 | 1.6 | 12.2 | 1.4 | 0.6 |
| 501.7 | A | 48.1 | 2.9 | 1.1 | 0.4 | 0.3 | 0.3 |
| 509.8 | A | 1.1 | 9.0 | 0.2 | 1.8 | 0.0 | 0.0 |
| 513.7 | A | 0.7 | 1.2 | 0.6 | 0.2 | 0.0 | 0.6 |
| 532.5 | A | 2.3 | 4.9 | 2.6 | 0.0 | 0.3 | 0.0 |
| 544.0 | A | 0.3 | 1.8 | 2.3 | 0.1 | 0.1 | 0.2 |
| 590.7 | A | 0.0 | 1.2 | 21.4 | 2.8 | 4.6 | 1.1 |
| 622.4 | A | 8.8 | 0.2 | 5.3 | 1.7 | 1.1 | 0.3 |
| 624.7 | A | 18.7 | 28.6 | 0.4 | 0.7 | 0.8 | 0.9 |
| 655.9 | A | 82.9 | 4.2 | 10.1 | 4.4 | 0.0 | 0.0 |
| 675.0 | A | 26.5 | 2.6 | 1.0 | 3.1 | 1.4 | 2.0 |
| 713.0 | A | 31.5 | 23.9 | 0.1 | 1.5 | 0.0 | 0.4 |
| 726.7 | A | 2.9 | 0.0 | 10.6 | 0.0 | 0.0 | 0.3 |
| 741.8 | A | 12.2 | 4.1 | 6.7 | 4.7 | 0.0 | 0.3 |
| 751.2 | A | 0.0 | 23.0 | 5.5 | 0.0 | 0.1 | 0.0 |
| 757.7 | A | 2.6 | 66.6 | 0.4 | 0.9 | 5.3 | 3.3 |
| 794.3 | A | 0.6 | 0.3 | 13.4 | 2.7 | 3.4 | 3.9 |
| 803.3 | A | 3.8 | 11.3 | 1.0 | 6.0 | 2.9 | 3.2 |
| 824.0 | A | 16.0 | 7.0 | 7.1 | 8.0 | 8.1 | 0.1 |
| 831.6 | A | 4.8 | 0.8 | 6.4 | 0.6 | 0.3 | 2.8 |
| 851.8 | A | 42.5 | 11.4 | 15.1 | 1.4 | 1.2 | 2.1 |
| 856.6 | A | 8.4 | 3.4 | 11.1 | 0.9 | 1.2 | 1.8 |
| 874.9 | A | 20.7 | 62.5 | 6.3 | 0.2 | 4.9 | 0.1 |
| 880.2 | A | 84.1 | 100.0 | 90.2 | 11.0 | 2.6 | 4.8 |
| 891.3 | A | 1.1 | 0.1 | 0.1 | 0.2 | 0.0 | 0.2 |
| 893.8 | A | 7.6 | 2.0 | 0.2 | 1.1 | 1.4 | 0.0 |
| 895.7 | A | 33.3 | 10.8 | 6.5 | 3.6 | 0.0 | 0.1 |
| 932.4 | A | 14.4 | 2.1 | 7.8 | 0.0 | 0.2 | 2.1 |
| 943.9 | A | 0.0 | 0.2 | 2.5 | 0.0 | 0.3 | 0.2 |
| 959.4 | A | 56.1 | 49.5 | 79.2 | 0.8 | 0.6 | 1.3 |
| 967.6 | A | 7.0 | 24.3 | 23.9 | 0.0 | 0.1 | 0.0 |
| 1015.6 | A | 14.0 | 41.8 | 26.8 | 0.1 | 0.5 | 1.8 |

The polar modes' values are for transverse waves, and a geometry that makes a longitudinal or an oblique wave would shift them.

The Raman tensors are static ones, which hold for a laser well below the crystal's electronic transitions. On its k-mesh, r²SCAN+rVV10 gives 2.59 eV for both the gap and the smallest direct gap. The r²SCAN run for the field gives a gap of 2.59 eV on its own mesh. HSE06 gives 3.60 eV, on the mesh of its run in a field. The laser's 2.33 eV is 0.26 eV below the smallest calculated gap, where the approach to resonance can already strengthen some lines more than others.

These gaps are only a guide to where absorption starts, since semilocal functionals tend to make gaps too small, a k-mesh can miss the band edges, and excitons are left out. The modes' frequencies and symmetries don't depend on the laser, but the strengths are those of scattering far from resonance, and a spectrum measured with this laser may have different ones.

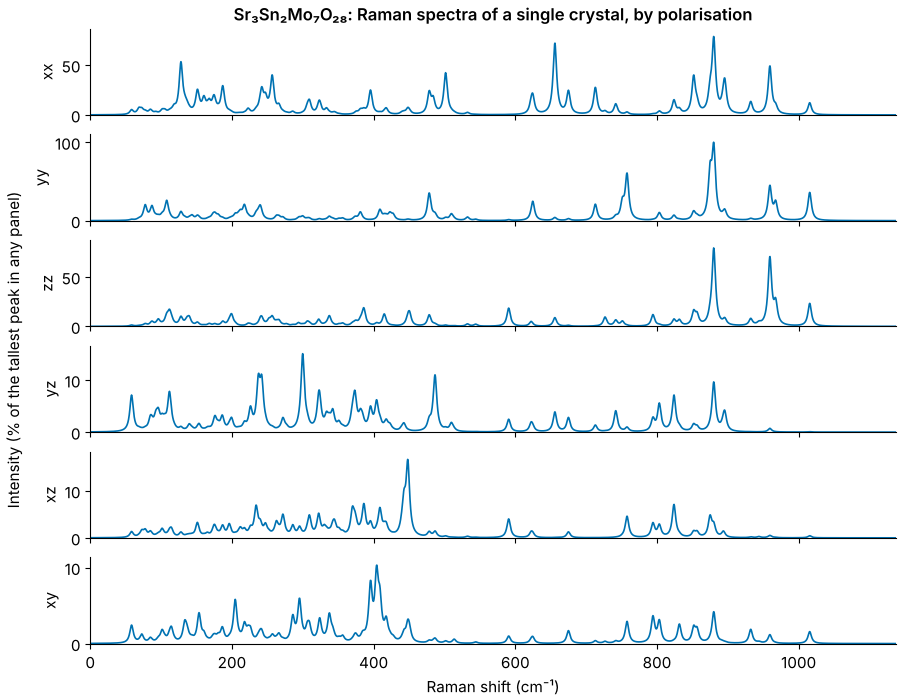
The Raman spectra of a single crystal of ordering F1-2 (P1) at 532 nm and 300 K, with resonance left out. Each panel's two letters are the Cartesian axes along which the incoming and the scattered light are polarised, and each has its own scale. Lines are drawn 6 cm⁻¹ wide.
